# Compression and biaxial strain: TbNd2Zr3, polymorph F1

TbNd2Zr3 is treated as an alloy, with no charges.

## Compression and biaxial strain of TbNd2Zr3, polymorph F1

The elastic constants hold for small strains. These calculations go further, to see how the crystal stiffens under pressure, which of its bonds give way, and what it would cost to hold it to a substrate.

The values are for this polymorph's structure F1-1.

### The set-up

The settings and the unstrained structure are those of the elastic constants: VASP with plane waves up to 600 eV and r²SCAN+rVV10, in a cell of 24 atoms with a 8×8×2 k-mesh. In this calculation the cell at rest has no gap, so every cell's levels are filled by linear tetrahedra, whether or not its distortion opens one. There is no spin polarisation or spin–orbit coupling. The 4f electrons of Nd are frozen in the core, as in the trivalent ion, so any moment of theirs, its coupling to strain and any change of valence are left out. The 4f electrons of Tb are frozen in the core, as in the trivalent ion, so any moment of theirs, its coupling to strain and any change of valence are left out. Normal stresses first have the finite basis's offset taken off, which the strained cells put at 0.330 GPa, with tension positive, times the unstrained volume over the cell's own. The unstrained cell keeps a stress of -0.007 0.019 0.002 0.000 0.000 0.000 GPa, with tension positive and in the order xx, yy, zz, yz, xz, xy. All pressures, stresses and energies here are counted from the unstrained cell's. A relaxation starts from a guess in the open learned potential PET-OMat, as far as that stays near the start, and DFT takes it to forces under 10 meV/Å, or 20 after eight points. One that doesn't get there may end by repeating its best geometry. For each point the listings have VASP's last cycle, its energy in eV and its stress, and then the largest force. The stress is in kbar, in the order xx, yy, zz, xy, yz, zx, and is positive in compression, so a tenth of the mean of the first three is a pressure in GPa. The unstrained cell's last point was:

```
DAV:   5    -0.648637913454E+03    0.66611E-07   -0.10636E-06 10628   0.346E-03
   1 F= -.64863791E+03 E0= -.64863791E+03  d E =0.000000E+00
  in kB      -3.23380    -3.48834    -3.31897     0.00000     0.00000     0.00000
```

### Under pressure

At each pressure the cell and the atoms relax to the least enthalpy, E + PV. The cell keeps its atoms and whatever symmetry it has, so a transition that needs a larger or less symmetric one would not show. Space groups are those found within 0.01 Å.

At a target of -0.50 GPa the points were:

```
point 1
DAV:  24    -0.648624697750E+03   -0.89656E-06   -0.13739E-06 11416   0.580E-03
   1 F= -.64862470E+03 E0= -.64862470E+03  d E =0.000000E+00
  in kB      -8.59517    -8.88709    -8.53588     0.00000     0.00000     0.00000
  largest force 6.2 meV/Å
point 2
DAV:  11    -0.648626761973E+03    0.36829E-06   -0.39044E-07 10592   0.284E-03
   1 F= -.64862676E+03 E0= -.64862676E+03  d E =0.000000E+00
  in kB      -8.13589    -8.37447    -8.23296     0.00000    -0.00000     0.00000
  largest force 2.4 meV/Å
```

The last point's cell, positions and forces are:

```
  volume of cell :      697.88
      direct lattice vectors                 reciprocal lattice vectors
     0.000000000  0.000000000 -5.205767778    -0.000000000 -0.000000000 -0.192094623
     0.000000000 -5.523258036  0.000000000    -0.000000000 -0.181052559 -0.000000000
   -24.271588108  0.000000000  0.000000000    -0.041200435 -0.000000000 -0.000000000

 POSITION                                       TOTAL-FORCE (eV/Angst)
 -----------------------------------------------------------------------------------
    -12.94588     -3.19236     -1.30144         0.001578     -0.000747     -0.000000
    -11.32571     -2.33090     -3.90433        -0.001578      0.000747     -0.000000
     -8.18157     -0.42734     -1.30144        -0.001640     -0.001804      0.000000
    -14.57857     -0.45198     -1.30144         0.000971      0.002015     -0.000000
    -16.09002     -5.09592     -3.90433         0.001640      0.001804      0.000000
     -9.69302     -5.07128     -3.90433        -0.000971     -0.002015      0.000000
    -12.94588     -5.09252     -3.90433         0.001578      0.000747     -0.000000
    -11.32571     -0.43073     -1.30144        -0.001578     -0.000747      0.000000
     -8.18157     -2.33429     -3.90433        -0.001640      0.001804     -0.000000
    -14.57857     -2.30965     -3.90433         0.000971     -0.002015      0.000000
    -16.09002     -3.18897     -1.30144         0.001640     -0.001804      0.000000
     -9.69302     -3.21361     -1.30144        -0.000971      0.002015      0.000000
     -1.27568     -0.01837     -3.90433        -0.000828      0.000276      0.000000
     -3.72696     -2.74277     -3.90433         0.000200     -0.000367      0.000000
    -22.99591     -2.78000     -3.90433         0.000828      0.000276     -0.000000
    -20.54463     -2.78049     -1.30144        -0.000200      0.000367     -0.000000
     -1.27568     -2.74326     -1.30144        -0.000828     -0.000276      0.000000
     -3.72696     -0.01886     -1.30144         0.000200      0.000367      0.000000
    -22.99591     -5.50489     -1.30144         0.000828     -0.000276      0.000000
    -20.54463     -5.50440     -3.90433        -0.000200     -0.000367      0.000000
     -6.24917     -5.37146     -3.90433        -0.000079      0.001728      0.000000
    -18.02242     -2.60983     -3.90433         0.000079      0.001728      0.000000
     -6.24917     -2.91343     -1.30144        -0.000079     -0.001728     -0.000000
    -18.02242     -0.15180     -1.30144         0.000079     -0.001728     -0.000000
 -----------------------------------------------------------------------------------
    total drift:                               -0.000000     -0.000000      0.000000
```

At a target of 0.50 GPa the points were:

```
point 1
DAV:  17    -0.648625957275E+03   -0.94408E-06   -0.46314E-06 13352   0.601E-03
   1 F= -.64862596E+03 E0= -.64862596E+03  d E =0.000000E+00
  in kB       1.97552     1.88319     1.90849     0.00000     0.00000     0.00000
  largest force 8.1 meV/Å
point 2
DAV:  11    -0.648627299794E+03    0.34488E-06   -0.44938E-07 10412   0.315E-03
   1 F= -.64862730E+03 E0= -.64862730E+03  d E =0.000000E+00
  in kB       1.70181     1.41274     1.62793     0.00000     0.00000     0.00000
  largest force 1.8 meV/Å
```

The last point's cell, positions and forces are:

```
  volume of cell :      683.57
      direct lattice vectors                 reciprocal lattice vectors
     0.000000000  0.000000000 -5.181445548    -0.000000000 -0.000000000 -0.192996335
     0.000000000 -5.499833087  0.000000000    -0.000000000 -0.181823700 -0.000000000
   -23.987270701  0.000000000  0.000000000    -0.041688778 -0.000000000 -0.000000000

 POSITION                                       TOTAL-FORCE (eV/Angst)
 -----------------------------------------------------------------------------------
    -12.80012     -3.17690     -1.29536         0.000440      0.000578      0.000000
    -11.18715     -2.32294     -3.88608        -0.000440     -0.000578     -0.000000
     -8.04778     -0.42439     -1.29536         0.001394      0.000009      0.000000
    -14.43012     -0.44669     -1.29536         0.000684     -0.001623     -0.000000
    -15.93949     -5.07544     -3.88608        -0.001394     -0.000009      0.000000
     -9.55715     -5.05314     -3.88608        -0.000684      0.001623      0.000000
    -12.80012     -5.07285     -3.88608         0.000440     -0.000578     -0.000000
    -11.18715     -0.42698     -1.29536        -0.000440      0.000578      0.000000
     -8.04778     -2.32552     -3.88608         0.001394     -0.000009     -0.000000
    -14.43012     -2.30323     -3.88608         0.000684      0.001623      0.000000
    -15.93949     -3.17431     -1.29536        -0.001394      0.000009      0.000000
     -9.55715     -3.19661     -1.29536        -0.000684     -0.001623     -0.000000
     -1.25151     -0.02066     -3.88608         0.000768     -0.000795      0.000000
     -3.66410     -2.72669     -3.88608        -0.000128      0.000325     -0.000000
    -22.73576     -2.77057     -3.88608        -0.000768     -0.000795     -0.000000
    -20.32317     -2.77314     -1.29536         0.000128     -0.000325     -0.000000
     -1.25151     -2.72926     -1.29536         0.000768      0.000795     -0.000000
     -3.66410     -0.02323     -1.29536        -0.000128     -0.000325     -0.000000
    -22.73576     -5.47918     -1.29536        -0.000768      0.000795     -0.000000
    -20.32317     -5.47661     -3.88608         0.000128      0.000325     -0.000000
     -6.13339     -5.33974     -3.88608        -0.000027     -0.001436     -0.000000
    -17.85388     -2.58982     -3.88608         0.000027     -0.001436     -0.000000
     -6.13339     -2.91001     -1.29536        -0.000027      0.001436     -0.000000
    -17.85388     -0.16009     -1.29536         0.000027      0.001436      0.000000
 -----------------------------------------------------------------------------------
    total drift:                               -0.000000      0.000000     -0.000000
```

At a target of 1.00 GPa the points were:

```
point 1
DAV:  22    -0.648591630012E+03   -0.56327E-06   -0.93899E-07 11048   0.367E-03
   1 F= -.64859163E+03 E0= -.64859163E+03  d E =0.000000E+00
  in kB       7.00746     7.15434     7.01460     0.00000    -0.00000     0.00000
  largest force 14.9 meV/Å
point 2
DAV:  11    -0.648594009781E+03    0.62144E-06   -0.75449E-07 10880   0.399E-03
   1 F= -.64859401E+03 E0= -.64859401E+03  d E =0.000000E+00
  in kB       6.72870     6.44839     6.63194     0.00000     0.00000     0.00000
  largest force 5.6 meV/Å
```

The last point's cell, positions and forces are:

```
  volume of cell :      676.47
      direct lattice vectors                 reciprocal lattice vectors
     0.000000000  0.000000000 -5.170215471    -0.000000000 -0.000000000 -0.193415537
     0.000000000 -5.489806558  0.000000000    -0.000000000 -0.182155781 -0.000000000
   -23.833080912  0.000000000  0.000000000    -0.041958486 -0.000000000 -0.000000000

 POSITION                                       TOTAL-FORCE (eV/Angst)
 -----------------------------------------------------------------------------------
    -12.72128     -3.17082     -1.29255         0.002737      0.003274     -0.000000
    -11.11180     -2.31899     -3.87766        -0.002737     -0.003274      0.000000
     -7.97321     -0.42416     -1.29255         0.001575      0.003225      0.000000
    -14.35055     -0.44447     -1.29255         0.004832     -0.002912      0.000000
    -15.85987     -5.06565     -3.87766        -0.001575     -0.003225     -0.000000
     -9.48253     -5.04533     -3.87766        -0.004832      0.002912     -0.000000
    -12.72128     -5.06389     -3.87766         0.002737     -0.003274     -0.000000
    -11.11180     -0.42591     -1.29255        -0.002737      0.003274      0.000000
     -7.97321     -2.32074     -3.87766         0.001575     -0.003225      0.000000
    -14.35055     -2.30043     -3.87766         0.004832      0.002912     -0.000000
    -15.85987     -3.16906     -1.29255        -0.001575      0.003225      0.000000
     -9.48253     -3.18938     -1.29255        -0.004832     -0.002912     -0.000000
     -1.23838     -0.02149     -3.87766         0.004159     -0.000988      0.000000
     -3.63081     -2.71917     -3.87766        -0.005151      0.002203      0.000000
    -22.59470     -2.76639     -3.87766        -0.004159     -0.000988      0.000000
    -20.20227     -2.77064     -1.29255         0.005151     -0.002203      0.000000
     -1.23838     -2.72342     -1.29255         0.004159      0.000988      0.000000
     -3.63081     -0.02574     -1.29255        -0.005151     -0.002203      0.000000
    -22.59470     -5.46832     -1.29255        -0.004159      0.000988      0.000000
    -20.20227     -5.46407     -3.87766         0.005151      0.002203     -0.000000
     -6.07112     -5.32378     -3.87766         0.002720      0.001084      0.000000
    -17.76196     -2.57887     -3.87766        -0.002720      0.001084      0.000000
     -6.07112     -2.91093     -1.29255         0.002720     -0.001084     -0.000000
    -17.76196     -0.16603     -1.29255        -0.002720     -0.001084      0.000000
 -----------------------------------------------------------------------------------
    total drift:                                0.000000     -0.000000      0.000000
```

At a target of 2.00 GPa the points were:

```
point 1
DAV:  60    -0.648460707777E+03   -0.69577E-06   -0.14892E-06 10864   0.602E-03
   1 F= -.64846071E+03 E0= -.64846071E+03  d E =0.000000E+00
  in kB      17.76939    18.09738    17.55487     0.00000     0.00000     0.00000
  largest force 18.1 meV/Å
point 2
DAV:  60    -0.648460707775E+03   -0.69466E-06   -0.14887E-06 10864   0.602E-03
   1 F= -.64846071E+03 E0= -.64846071E+03  d E =0.000000E+00
  in kB      17.76941    18.09739    17.55488     0.00000    -0.00000     0.00000
  largest force 18.1 meV/Å
point 3
DAV:  12    -0.648480601696E+03    0.42625E-06   -0.22899E-06 12368   0.552E-03
   1 F= -.64848060E+03 E0= -.64848060E+03  d E =0.000000E+00
  in kB      16.16506    15.97643    16.21753     0.00000     0.00000     0.00000
  largest force 12.1 meV/Å
point 4
DAV:  11    -0.648476931457E+03    0.23873E-06   -0.64990E-07 10336   0.385E-03
   1 F= -.64847693E+03 E0= -.64847693E+03  d E =0.000000E+00
  in kB      16.67259    16.23755    16.60559     0.00000     0.00000     0.00000
  largest force 4.6 meV/Å
```

The last point's cell, positions and forces are:

```
  volume of cell :      663.89
      direct lattice vectors                 reciprocal lattice vectors
     0.000000000  0.000000000 -5.147765859    -0.000000000 -0.000000000 -0.194259030
     0.000000000 -5.467859656  0.000000000    -0.000000000 -0.182886918 -0.000000000
   -23.586320353  0.000000000  0.000000000    -0.042397457 -0.000000000 -0.000000000

 POSITION                                       TOTAL-FORCE (eV/Angst)
 -----------------------------------------------------------------------------------
    -12.59442     -3.15612     -1.28694        -0.000869     -0.002138     -0.000000
    -10.99190     -2.31174     -3.86082         0.000869      0.002138      0.000000
     -7.85802     -0.42092     -1.28694         0.001393     -0.003117     -0.000000
    -14.21856     -0.43965     -1.28694        -0.000232     -0.004625     -0.000000
    -15.72831     -5.04694     -3.86082        -0.001393      0.003117     -0.000000
     -9.36776     -5.02821     -3.86082         0.000232      0.004625      0.000000
    -12.59442     -5.04567     -3.86082        -0.000869      0.002138     -0.000000
    -10.99190     -0.42219     -1.28694         0.000869     -0.002138      0.000000
     -7.85802     -2.31301     -3.86082         0.001393      0.003117     -0.000000
    -14.21856     -2.29428     -3.86082        -0.000232      0.004625     -0.000000
    -15.72831     -3.15485     -1.28694        -0.001393     -0.003117      0.000000
     -9.36776     -3.17358     -1.28694         0.000232     -0.004625      0.000000
     -1.21757     -0.02276     -3.86082         0.001507     -0.003249     -0.000000
     -3.57894     -2.70208     -3.86082        -0.002225      0.000245     -0.000000
    -22.36875     -2.75669     -3.86082        -0.001507     -0.003249     -0.000000
    -20.00738     -2.76578     -1.28694         0.002225     -0.000245      0.000000
     -1.21757     -2.71117     -1.28694         0.001507      0.003249     -0.000000
     -3.57894     -0.03185     -1.28694        -0.002225     -0.000245     -0.000000
    -22.36875     -5.44510     -1.28694        -0.001507      0.003249     -0.000000
    -20.00738     -5.43601     -3.86082         0.002225      0.000245      0.000000
     -5.97285     -5.29451     -3.86082        -0.001549      0.000867     -0.000000
    -17.61348     -2.56058     -3.86082         0.001549      0.000867      0.000000
     -5.97285     -2.90728     -1.28694        -0.001549     -0.000867     -0.000000
    -17.61348     -0.17335     -1.28694         0.001549     -0.000867     -0.000000
 -----------------------------------------------------------------------------------
    total drift:                                0.000000     -0.000000     -0.000000
```

At a target of 3.00 GPa the points were:

```
point 1
DAV:  29    -0.648259499327E+03   -0.66538E-06   -0.12549E-05 10576   0.153E-02
   1 F= -.64825950E+03 E0= -.64825950E+03  d E =0.000000E+00
  in kB      28.30245    28.83609    27.80911     0.00000    -0.00000     0.00000
  largest force 29.0 meV/Å
point 2
DAV:  24    -0.648259521184E+03   -0.10001E-05   -0.30700E-06 14590   0.365E-03
   1 F= -.64825952E+03 E0= -.64825952E+03  d E =0.000000E+00
  in kB      28.20541    28.70999    27.69350     0.00000     0.00000     0.00000
  largest force 26.3 meV/Å
point 3
DAV:  13    -0.648297201057E+03    0.22305E-06   -0.42169E-07 11130   0.344E-03
   1 F= -.64829720E+03 E0= -.64829720E+03  d E =0.000000E+00
  in kB      26.31138    25.87445    26.37100     0.00000    -0.00000     0.00000
  largest force 23.9 meV/Å
point 4
DAV:  11    -0.648295608146E+03   -0.31738E-06   -0.84463E-07 11490   0.402E-03
   1 F= -.64829561E+03 E0= -.64829561E+03  d E =0.000000E+00
  in kB      26.43637    26.08884    26.37922     0.00000     0.00000     0.00000
  largest force 5.2 meV/Å
```

The last point's cell, positions and forces are:

```
  volume of cell :      652.26
      direct lattice vectors                 reciprocal lattice vectors
     0.000000000  0.000000000 -5.125618580    -0.000000000 -0.000000000 -0.195098403
     0.000000000 -5.446135057  0.000000000    -0.000000000 -0.183616453 -0.000000000
   -23.366104172  0.000000000  0.000000000    -0.042797036 -0.000000000 -0.000000000

 POSITION                                       TOTAL-FORCE (eV/Angst)
 -----------------------------------------------------------------------------------
    -12.48146     -3.14270     -1.28140         0.000625     -0.002242     -0.000000
    -10.88465     -2.30344     -3.84421        -0.000625      0.002242      0.000000
     -7.75279     -0.41853     -1.28140         0.001329      0.000122      0.000000
    -14.10072     -0.43548     -1.28140        -0.001127     -0.005033     -0.000000
    -15.61331     -5.02760     -3.84421        -0.001329     -0.000122     -0.000000
     -9.26538     -5.01066     -3.84421         0.001127      0.005033     -0.000000
    -12.48146     -5.02650     -3.84421         0.000625      0.002242     -0.000000
    -10.88465     -0.41963     -1.28140        -0.000625     -0.002242      0.000000
     -7.75279     -2.30454     -3.84421         0.001329     -0.000122      0.000000
    -14.10072     -2.28759     -3.84421        -0.001127      0.005033     -0.000000
    -15.61331     -3.14160     -1.28140        -0.001329      0.000122      0.000000
     -9.26538     -3.15855     -1.28140         0.001127     -0.005033      0.000000
     -1.19938     -0.02355     -3.84421         0.000750     -0.002610     -0.000000
     -3.52985     -2.68673     -3.84421        -0.000240      0.000449     -0.000000
    -22.16672     -2.74662     -3.84421        -0.000750     -0.002610     -0.000000
    -19.83626     -2.75941     -1.28140         0.000240     -0.000449     -0.000000
     -1.19938     -2.69951     -1.28140         0.000750      0.002610     -0.000000
     -3.52985     -0.03634     -1.28140        -0.000240     -0.000449      0.000000
    -22.16672     -5.42258     -1.28140        -0.000750      0.002610      0.000000
    -19.83626     -5.40979     -3.84421         0.000240      0.000449     -0.000000
     -5.88311     -5.26640     -3.84421        -0.002059      0.000059      0.000000
    -17.48299     -2.54333     -3.84421         0.002059      0.000059     -0.000000
     -5.88311     -2.90280     -1.28140        -0.002059     -0.000059     -0.000000
    -17.48299     -0.17974     -1.28140         0.002059     -0.000059     -0.000000
 -----------------------------------------------------------------------------------
    total drift:                               -0.000000     -0.000000     -0.000000
```

Together, the points are:

| pressure (GPa) | volume (Å³/atom) | energy (meV/atom) | a, b, c (Å) | space group | Nd–Nd (Å) | Nd–Tb (Å) | Tb–Tb (Å) | Tb–Zr (Å) | Zr–Zr (Å) |
| --- | --- | --- | --- | --- | --- | --- | --- | --- | --- |
| -0.494 | 29.078 | 0.46 | 24.2716, 5.5233, 5.2058 | Pbcm | 3.7121 | 3.6848 | 3.5801 | 3.3583 | 3.1872 |
| 0.000 | 28.775 | 0.00 | 24.1295, 5.5113, 5.1930 | Pbcm | 3.6974 | 3.6621 | 3.5658 | 3.3484 | 3.1811 |
| 0.496 | 28.482 | 0.44 | 23.9873, 5.4998, 5.1814 | Pbcm | 3.6831 | 3.6403 | 3.5518 | 3.3383 | 3.1752 |
| 1.002 | 28.186 | 1.83 | 23.8331, 5.4898, 5.1702 | Pbcm | 3.6688 | 3.6171 | 3.5362 | 3.3270 | 3.1701 |
| 1.999 | 27.662 | 6.71 | 23.5863, 5.4679, 5.1478 | Pbcm | 3.6437 | 3.5781 | 3.5105 | 3.3087 | 3.1587 |
| 2.984 | 27.178 | 14.26 | 23.3661, 5.4461, 5.1256 | Pbcm | 3.6195 | 3.5431 | 3.4863 | 3.2921 | 3.1481 |

By 2.98 GPa the crystal's lengths have changed by -1.89% on average, and its mean bond lengths by -2.11% for Nd–Nd, -3.25% for Nd–Tb, -2.23% for Tb–Tb, -1.68% for Tb–Zr and -1.04% for Zr–Zr. The columns of bonds follow the same pairs of atoms at every pressure, those that at rest are within 1.2 times an atom's nearest distance and under 1 Å longer than the sum of the covalent radii.

The Birch–Murnaghan equation of third order is P = (3K/2)(x⁷ − x⁵)[1 + (3/4)(K′ − 4)(x² − 1)], with x = (V₀/V)^(1/3). With V₀ held at 28.775 Å³/atom, a fit to 6 points gives K = 47.2 ± 0.3 GPa and K′ = 3.55 ± 0.29, where the error bars are the standard errors of the fit. It returns the pressures -0.486 0.000 0.492 1.013 1.997 2.984 GPa, and misses none by more than 0.011. The same equation fitted to the energies, with V₀ free, gives V₀ = 28.775 Å³/atom, K = 46.7 GPa and K′ = 4.23. A single crystal under pressure has the same stress everywhere, so K should equal Reuss's bound from the elastic tensor, which is 47.3 GPa.

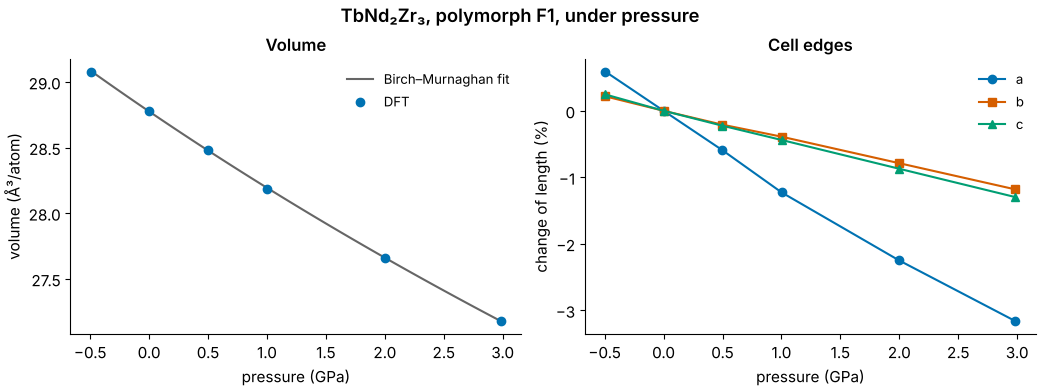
The volume of polymorph F1 against pressure (left), and the change in its cell's edges (right). That is the conventional Pbcm cell of these runs, whose a, b and c at rest are 24.13, 5.51 and 5.19 Å. At 2.98 GPa the volume is 5.6% smaller than at rest.

### As a strained film

The (1 0 0) planes are the lattice's most widely spaced, with the normal (1.00, 0.00, 0.00), and are the one orientation tried for a film. That plane is stretched or squeezed equally in all directions, as a substrate would hold it, with a positive misfit for a stretch, while the atoms, the thickness and the tilt of the cell's third axis relax. The cell is bulk crystal, with no surface or interface.

At a misfit of -3.0% the points were:

```
point 1
DAV:  33    -0.648277140133E+03    0.10605E-05   -0.65145E-06 12424   0.578E-03
   1 F= -.64827714E+03 E0= -.64827714E+03  d E =0.000000E+00
  in kB      -7.71127    17.83285    16.98867     0.00000    -0.00000     0.00000
  largest force 88.9 meV/Å
point 2
DAV:  13    -0.648293158886E+03   -0.92955E-06   -0.76977E-06 15784   0.951E-03
   1 F= -.64829316E+03 E0= -.64829316E+03  d E =0.000000E+00
  in kB      -3.03427    23.26229    22.92883     0.00000     0.00000     0.00000
  largest force 35.5 meV/Å
point 3
DAV:  11    -0.648294675654E+03    0.10402E-05   -0.23830E-06 11912   0.596E-03
   1 F= -.64829468E+03 E0= -.64829468E+03  d E =0.000000E+00
  in kB      -3.21632    23.33461    22.89918     0.00000     0.00000     0.00000
  largest force 4.7 meV/Å
```

The last point's cell, positions and forces are:

```
  volume of cell :      674.43
      direct lattice vectors                 reciprocal lattice vectors
     0.000000000  0.000000000 -5.037256900    -0.000000000 -0.000000000 -0.198520746
     0.000000000 -5.345968600  0.000000000    -0.000000000 -0.187056841 -0.000000000
   -25.044670146  0.000000000  0.000000000    -0.039928655 -0.000000000 -0.000000000

 POSITION                                       TOTAL-FORCE (eV/Angst)
 -----------------------------------------------------------------------------------
    -13.34900     -3.05107     -1.25931        -0.002714     -0.003842      0.000000
    -11.69567     -2.29490     -3.77794         0.002714      0.003842      0.000000
     -8.46016     -0.37080     -1.25931         0.002852     -0.001631      0.000000
    -15.01910     -0.40289     -1.25931         0.002195     -0.002849     -0.000000
    -16.58451     -4.97517     -3.77794        -0.002852      0.001631      0.000000
    -10.02557     -4.94308     -3.77794        -0.002195      0.002849     -0.000000
    -13.34900     -4.96788     -3.77794        -0.002714      0.003842     -0.000000
    -11.69567     -0.37809     -1.25931         0.002714     -0.003842      0.000000
     -8.46016     -2.30218     -3.77794         0.002852      0.001631      0.000000
    -15.01910     -2.27009     -3.77794         0.002195      0.002849      0.000000
    -16.58451     -3.04379     -1.25931        -0.002852     -0.001631     -0.000000
    -10.02557     -3.07587     -1.25931        -0.002195     -0.002849     -0.000000
     -1.31327     -0.00588     -3.77794         0.001536      0.001692     -0.000000
     -3.82887     -2.67167     -3.77794        -0.001649     -0.000319      0.000000
    -23.73140     -2.67886     -3.77794        -0.001536      0.001692     -0.000000
    -21.21580     -2.67430     -1.25931         0.001649      0.000319     -0.000000
     -1.31327     -2.66711     -1.25931         0.001536     -0.001692      0.000000
     -3.82887     -0.00132     -1.25931        -0.001649      0.000319      0.000000
    -23.73140     -5.34009     -1.25931        -0.001536     -0.001692     -0.000000
    -21.21580     -5.34465     -3.77794         0.001649     -0.000319     -0.000000
     -6.43999     -5.25217     -3.77794         0.003501      0.001181     -0.000000
    -18.60468     -2.57918     -3.77794        -0.003501      0.001181     -0.000000
     -6.43999     -2.76679     -1.25931         0.003501     -0.001181     -0.000000
    -18.60468     -0.09380     -1.25931        -0.003501     -0.001181     -0.000000
 -----------------------------------------------------------------------------------
    total drift:                                0.000000     -0.000000     -0.000000
```

At a misfit of -1.5% the points were:

```
point 1
DAV:  19    -0.648553296921E+03    0.11371E-05   -0.51851E-06 13860   0.604E-03
   1 F= -.64855330E+03 E0= -.64855330E+03  d E =0.000000E+00
  in kB      -5.03971     9.06509     8.50018     0.00000    -0.00000     0.00000
  largest force 42.2 meV/Å
point 2
DAV:  13    -0.648555109095E+03   -0.15786E-06   -0.23725E-06 12040   0.732E-03
   1 F= -.64855511E+03 E0= -.64855511E+03  d E =0.000000E+00
  in kB      -2.65660    10.72827     9.99279     0.00000    -0.00000     0.00000
  largest force 40.7 meV/Å
point 3
DAV:  11    -0.648556278929E+03   -0.92185E-06   -0.51228E-06 15376   0.101E-02
   1 F= -.64855628E+03 E0= -.64855628E+03  d E =0.000000E+00
  in kB      -3.04355    10.06086     9.52734     0.00000     0.00000     0.00000
  largest force 13.8 meV/Å
point 4
DAV:  10    -0.648556364132E+03    0.57276E-06   -0.72812E-07 10064   0.416E-03
   1 F= -.64855636E+03 E0= -.64855636E+03  d E =0.000000E+00
  in kB      -3.39436    10.04246     9.42448     0.00000     0.00000     0.00000
  largest force 6.3 meV/Å
```

The last point's cell, positions and forces are:

```
  volume of cell :      682.44
      direct lattice vectors                 reciprocal lattice vectors
     0.000000000  0.000000000 -5.115152600    -0.000000000 -0.000000000 -0.195497589
     0.000000000 -5.428638200  0.000000000    -0.000000000 -0.184208261 -0.000000000
   -24.576195924  0.000000000  0.000000000    -0.040689780 -0.000000000 -0.000000000

 POSITION                                       TOTAL-FORCE (eV/Angst)
 -----------------------------------------------------------------------------------
    -13.10386     -3.12149     -1.27879         0.001867      0.005980     -0.000000
    -11.47233     -2.30715     -3.83636        -0.001867     -0.005980     -0.000000
     -8.28599     -0.39835     -1.27879        -0.001111      0.002537     -0.000000
    -14.75091     -0.42758     -1.27879         0.002049     -0.001832     -0.000000
    -16.29021     -5.03029     -3.83636         0.001111     -0.002537     -0.000000
     -9.82529     -5.00106     -3.83636        -0.002049      0.001832     -0.000000
    -13.10386     -5.02147     -3.83636         0.001867     -0.005980     -0.000000
    -11.47233     -0.40717     -1.27879        -0.001867      0.005980      0.000000
     -8.28599     -2.31597     -3.83636        -0.001111     -0.002537      0.000000
    -14.75091     -2.28674     -3.83636         0.002049      0.001832     -0.000000
    -16.29021     -3.11267     -1.27879         0.001111      0.002537     -0.000000
     -9.82529     -3.14190     -1.27879        -0.002049     -0.001832      0.000000
     -1.28747     -0.01260     -3.83636        -0.001190      0.000247      0.000000
     -3.75743     -2.70559     -3.83636         0.001234     -0.000853      0.000000
    -23.28873     -2.72692     -3.83636         0.001190      0.000247      0.000000
    -20.81876     -2.72305     -1.27879        -0.001234      0.000853      0.000000
     -1.28747     -2.70172     -1.27879        -0.001190     -0.000247      0.000000
     -3.75743     -0.00873     -1.27879         0.001234      0.000853     -0.000000
    -23.28873     -5.41603     -1.27879         0.001190     -0.000247      0.000000
    -20.81876     -5.41991     -3.83636        -0.001234     -0.000853      0.000000
     -6.31254     -5.30692     -3.83636        -0.001789      0.001053      0.000000
    -18.26365     -2.59260     -3.83636         0.001789      0.001053     -0.000000
     -6.31254     -2.83604     -1.27879        -0.001789     -0.001053      0.000000
    -18.26365     -0.12172     -1.27879         0.001789     -0.001053      0.000000
 -----------------------------------------------------------------------------------
    total drift:                               -0.000000     -0.000000     -0.000000
```

At a misfit of +1.5% the points were:

```
point 1
DAV:  33    -0.648555813528E+03    0.96666E-06   -0.11460E-05 17264   0.812E-03
   1 F= -.64855581E+03 E0= -.64855581E+03  d E =0.000000E+00
  in kB      -2.86886   -15.35199   -15.21794     0.00000     0.00000     0.00000
  largest force 84.8 meV/Å
point 2
DAV:  13    -0.648558362713E+03    0.45710E-06   -0.10872E-06 10928   0.501E-03
   1 F= -.64855836E+03 E0= -.64855836E+03  d E =0.000000E+00
  in kB      -3.66315   -15.96952   -14.89392     0.00000     0.00000     0.00000
  largest force 36.7 meV/Å
point 3
DAV:  12    -0.648560010821E+03    0.90375E-07   -0.92055E-07 10992   0.422E-03
   1 F= -.64856001E+03 E0= -.64856001E+03  d E =0.000000E+00
  in kB      -3.43370   -15.18991   -14.34636     0.00000    -0.00000     0.00000
  largest force 10.3 meV/Å
point 4
DAV:  10    -0.648560207891E+03   -0.59445E-06   -0.58578E-07 10536   0.336E-03
   1 F= -.64856021E+03 E0= -.64856021E+03  d E =0.000000E+00
  in kB      -3.16130   -14.97590   -14.14821     0.00000     0.00000     0.00000
  largest force 5.5 meV/Å
```

The last point's cell, positions and forces are:

```
  volume of cell :      697.61
      direct lattice vectors                 reciprocal lattice vectors
     0.000000000  0.000000000 -5.270944000    -0.000000000 -0.000000000 -0.189719337
     0.000000000 -5.593977400  0.000000000    -0.000000000 -0.178763683 -0.000000000
   -23.659346057  0.000000000  0.000000000    -0.042266595 -0.000000000 -0.000000000

 POSITION                                       TOTAL-FORCE (eV/Angst)
 -----------------------------------------------------------------------------------
    -12.63545     -3.24736     -1.31774         0.000516     -0.000530      0.000000
    -11.02390     -2.34661     -3.95321        -0.000516      0.000530      0.000000
     -7.92402     -0.45596     -1.31774         0.000824     -0.001107      0.000000
    -14.25310     -0.46936     -1.31774         0.001682      0.005238     -0.000000
    -15.73533     -5.13801     -3.95321        -0.000824      0.001107     -0.000000
     -9.40625     -5.12462     -3.95321        -0.001682     -0.005238      0.000000
    -12.63545     -5.14360     -3.95321         0.000516      0.000530      0.000000
    -11.02390     -0.45037     -1.31774        -0.000516     -0.000530     -0.000000
     -7.92402     -2.34102     -3.95321         0.000824      0.001107     -0.000000
    -14.25310     -2.32763     -3.95321         0.001682     -0.005238     -0.000000
    -15.73533     -3.25295     -1.31774        -0.000824     -0.001107     -0.000000
     -9.40625     -3.26635     -1.31774        -0.001682      0.005238      0.000000
     -1.23795     -0.02926     -3.95321        -0.001610     -0.001360     -0.000000
     -3.63485     -2.75242     -3.95321         0.000692     -0.000731     -0.000000
    -22.42140     -2.82625     -3.95321         0.001610     -0.001360     -0.000000
    -20.02450     -2.84155     -1.31774        -0.000692      0.000731      0.000000
     -1.23795     -2.76773     -1.31774        -0.001610      0.001360     -0.000000
     -3.63485     -0.04456     -1.31774         0.000692      0.000731      0.000000
    -22.42140     -5.56472     -1.31774         0.001610      0.001360     -0.000000
    -20.02450     -5.54941     -3.95321        -0.000692     -0.000731     -0.000000
     -6.05707     -5.39348     -3.95321         0.001465      0.000919     -0.000000
    -17.60228     -2.59650     -3.95321        -0.001465      0.000919     -0.000000
     -6.05707     -2.99748     -1.31774         0.001465     -0.000919     -0.000000
    -17.60228     -0.20049     -1.31774        -0.001465     -0.000919      0.000000
 -----------------------------------------------------------------------------------
    total drift:                               -0.000000      0.000000     -0.000000
```

At a misfit of +3.0% the points were:

```
point 1
DAV:  89    -0.648326862751E+03   -0.83488E-07   -0.67642E-06 16384   0.786E-03
   1 F= -.64832686E+03 E0= -.64832686E+03  d E =0.000000E+00
  in kB      -2.85337   -24.30541   -26.31102     0.00000    -0.00000     0.00000
  largest force 144.7 meV/Å
point 2
DAV:  28    -0.648326848471E+03   -0.24485E-05   -0.25607E-05 14088   0.158E-02
   1 F= -.64832685E+03 E0= -.64832685E+03  d E =0.000000E+00
  in kB      -2.73040   -24.20519   -26.19174     0.00000     0.00000     0.00000
  largest force 144.1 meV/Å
point 3
DAV:  30    -0.648326859528E+03   -0.63648E-06   -0.23218E-06 13540   0.429E-03
   1 F= -.64832686E+03 E0= -.64832686E+03  d E =0.000000E+00
  in kB      -2.77562   -24.27395   -26.24828     0.00000    -0.00000     0.00000
  largest force 144.4 meV/Å
point 4
DAV:  13    -0.648341664342E+03    0.23563E-06   -0.58881E-06 16360   0.883E-03
   1 F= -.64834166E+03 E0= -.64834166E+03  d E =0.000000E+00
  in kB      -3.61239   -26.08122   -26.11688     0.00000    -0.00000     0.00000
  largest force 71.7 meV/Å
point 5
DAV:  13    -0.648346717857E+03   -0.13060E-08   -0.87190E-07 11800   0.404E-03
   1 F= -.64834672E+03 E0= -.64834672E+03  d E =0.000000E+00
  in kB      -3.30347   -24.30950   -25.64691     0.00000     0.00000     0.00000
  largest force 17.1 meV/Å
point 6
DAV:  11    -0.648346816804E+03   -0.14473E-06   -0.50652E-07 10630   0.348E-03
   1 F= -.64834682E+03 E0= -.64834682E+03  d E =0.000000E+00
  in kB      -3.18334   -24.25968   -25.57913     0.00000     0.00000     0.00000
  largest force 4.7 meV/Å
```

The last point's cell, positions and forces are:

```
  volume of cell :      703.14
      direct lattice vectors                 reciprocal lattice vectors
     0.000000000  0.000000000 -5.348839700    -0.000000000 -0.000000000 -0.186956435
     0.000000000 -5.676647000  0.000000000    -0.000000000 -0.176160328 -0.000000000
   -23.157400056  0.000000000  0.000000000    -0.043182741 -0.000000000 -0.000000000

 POSITION                                       TOTAL-FORCE (eV/Angst)
 -----------------------------------------------------------------------------------
    -12.38017     -3.31307     -1.33721         0.000075     -0.004695      0.000000
    -10.77723     -2.36358     -4.01163        -0.000075      0.004695     -0.000000
     -7.70090     -0.48948     -1.33721        -0.002097     -0.002844     -0.000000
    -13.97650     -0.49068     -1.33721        -0.002530      0.003516      0.000000
    -15.45650     -5.18717     -4.01163         0.002097      0.002844     -0.000000
     -9.18090     -5.18597     -4.01163         0.002530     -0.003516      0.000000
    -12.38017     -5.20191     -4.01163         0.000075      0.004695     -0.000000
    -10.77723     -0.47474     -1.33721        -0.000075     -0.004695     -0.000000
     -7.70090     -2.34885     -4.01163        -0.002097      0.002844     -0.000000
    -13.97650     -2.34764     -4.01163        -0.002530     -0.003516      0.000000
    -15.45650     -3.32780     -1.33721         0.002097     -0.002844      0.000000
     -9.18090     -3.32900     -1.33721         0.002530      0.003516      0.000000
     -1.21088     -0.02966     -4.01163        -0.000460     -0.000157      0.000000
     -3.58741     -2.75590     -4.01163        -0.001390     -0.000327      0.000000
    -21.94652     -2.86798     -4.01163         0.000460     -0.000157     -0.000000
    -19.56999     -2.92075     -1.33721         0.001390      0.000327     -0.000000
     -1.21088     -2.80866     -1.33721        -0.000460      0.000157     -0.000000
     -3.58741     -0.08243     -1.33721        -0.001390      0.000327      0.000000
    -21.94652     -5.64699     -1.33721         0.000460      0.000157      0.000000
    -19.56999     -5.59422     -4.01163         0.001390     -0.000327      0.000000
     -5.90092     -5.40948     -4.01163         0.001940      0.000591      0.000000
    -17.25648     -2.57116     -4.01163        -0.001940      0.000591      0.000000
     -5.90092     -3.10549     -1.33721         0.001940     -0.000591      0.000000
    -17.25648     -0.26717     -1.33721        -0.001940     -0.000591      0.000000
 -----------------------------------------------------------------------------------
    total drift:                                0.000000     -0.000000     -0.000000
```

The stress that the unstrained cell keeps does work on any strain, which would favour one sign. So the strain energy is the energy less V₀ σ₀:ε, where ε is the whole strain of the relaxed cell. Together, the points are:

| misfit (%) | energy (meV/atom) | strain energy (meV/atom) | from the elastic tensor (meV/atom) | mean tension in the plane (GPa) | strain along the normal (%) | space group |
| --- | --- | --- | --- | --- | --- | --- |
| -3.0 | 14.30 | 14.46 | 13.30 | -2.660 | 3.79 | Pbcm |
| -1.5 | 3.40 | 3.48 | 3.32 | -1.318 | 1.85 | Pbcm |
| 0.0 | 0.00 | 0.00 | 0.00 | 0.000 | 0.00 | Pbcm |
| 1.5 | 3.24 | 3.16 | 3.32 | 1.119 | -1.95 | Pbcm |
| 3.0 | 12.13 | 11.97 | 13.30 | 2.157 | -4.03 | Pbcm |

The elastic tensor gives this plane a biaxial modulus M of 82.3 GPa, an energy of M e² per volume, and a strain along the normal of -1.26 e. The strain energies depart from that as the response stops being linear.

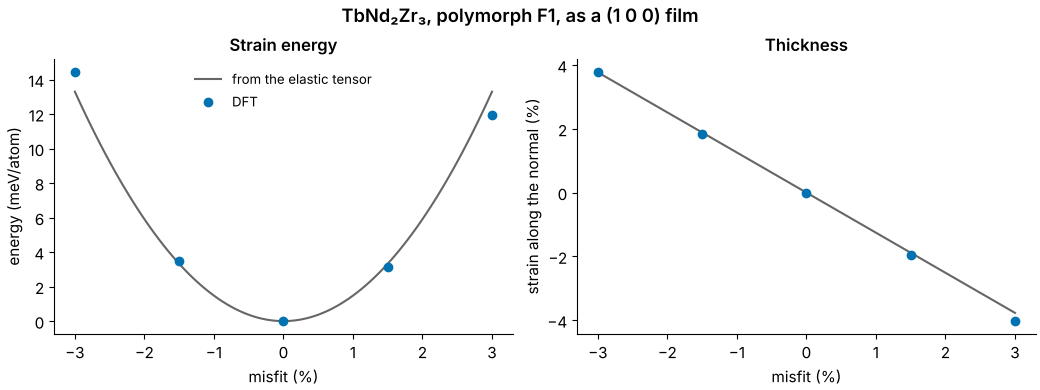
The strain energy of polymorph F1 when its (1 0 0) plane is stretched or squeezed equally in all directions (left), and its strain along the normal (right). The grey lines are what the elastic tensor predicts.

### How far to trust it

The error bars are those of the fits, and leave out the functional's error and the effect of temperature. These runs follow this polymorph alone, in its own cell and symmetry, so they would miss most transitions.
